# Compression and biaxial strain: Y12ZnSn4, polymorph F2

Y12ZnSn4 is treated as an alloy, with no charges.

## Compression and biaxial strain of Y12ZnSn4, polymorph F2

The elastic constants hold for small strains. These calculations go further, to see how the crystal stiffens under pressure, which of its bonds give way, and what it would cost to hold it to a substrate.

The values are for this polymorph's structure F2-3.

### The set-up

The settings and the unstrained structure are those of the elastic constants: VASP with plane waves up to 600 eV and r²SCAN+rVV10, in a cell of 34 atoms with a 6×4×4 k-mesh. In this calculation the cell at rest has no gap, so every cell's levels are filled by linear tetrahedra, whether or not its distortion opens one. There is no spin polarisation or spin–orbit coupling. Normal stresses first have the finite basis's offset taken off, which the strained cells put at 0.051 GPa, with tension positive, times the unstrained volume over the cell's own. The unstrained cell keeps a stress of 0.013 -0.009 -0.012 0.000 -0.005 0.000 GPa, with tension positive and in the order xx, yy, zz, yz, xz, xy. All pressures, stresses and energies here are counted from the unstrained cell's. A relaxation starts from a guess in the open learned potential PET-OMat, as far as that stays near the start, and DFT takes it to forces under 10 meV/Å, or 20 after eight points. One that doesn't get there may end by repeating its best geometry. For each point the listings have VASP's last cycle, its energy in eV and its stress, and then the largest force. The stress is in kbar, in the order xx, yy, zz, xy, yz, zx, and is positive in compression, so a tenth of the mean of the first three is a pressure in GPa. The unstrained cell's last point was:

```
DAV:  14    -0.711065713735E+03   -0.17462E-09   -0.86813E-08 13680   0.450E-03
   1 F= -.71106571E+03 E0= -.71106571E+03  d E =0.000000E+00
  in kB      -0.63844    -0.42214    -0.39242     0.00000    -0.00000     0.04713
```

### Under pressure

At each pressure the cell and the atoms relax to the least enthalpy, E + PV. The cell keeps its atoms and whatever symmetry it has, so a transition that needs a larger or less symmetric one would not show. Space groups are those found within 0.01 Å.

At a target of 0.50 GPa the points were:

```
point 1
DAV:  14    -0.711049678035E+03    0.71175E-06   -0.18296E-06 18180   0.197E-02
   1 F= -.71104968E+03 E0= -.71104968E+03  d E =0.000000E+00
  in kB       4.77474     4.72406     5.01848     0.00000    -0.00000     0.04742
  largest force 12.5 meV/Å
point 2
DAV:  10    -0.711052697695E+03    0.35133E-06   -0.48638E-06 20250   0.242E-02
   1 F= -.71105270E+03 E0= -.71105270E+03  d E =0.000000E+00
  in kB       4.29619     4.46745     4.43169    -0.00000     0.00000     0.04855
  largest force 15.2 meV/Å
point 3
DAV:   9    -0.711052273818E+03   -0.15206E-05   -0.29498E-06 18540   0.200E-02
   1 F= -.71105227E+03 E0= -.71105227E+03  d E =0.000000E+00
  in kB       4.29248     4.55871     4.56227    -0.00000     0.00000     0.04448
  largest force 5.7 meV/Å
```

The last point's cell, positions and forces are:

```
  volume of cell :      983.63
      direct lattice vectors                 reciprocal lattice vectors
    -0.000000022  9.194220085  0.000000022    -0.048498873  0.108763983  0.048303706
   -10.311055745 -4.597110068 -0.001544075    -0.096983313 -0.000000000  0.000227824
     0.024373481 -4.597110068 10.375644684    -0.000014433 -0.000000000  0.096379587

 POSITION                                       TOTAL-FORCE (eV/Angst)
 -----------------------------------------------------------------------------------
     -6.97987     -0.00000      9.68576         0.000407     -0.000000      0.003638
     -4.87585     -4.59711      8.59144        -0.000106      0.000000     -0.000823
     -0.02685      2.33127      5.12929        -0.000044     -0.003811     -0.000555
     -0.02685      6.86295      5.12929        -0.000044      0.003811     -0.000555
     -8.33515     -4.59711      7.19547         0.002461      0.000000      0.000100
     -8.31300     -0.00000      7.14511        -0.001152      0.000000     -0.002527
     -2.01971     -0.00000      3.06061        -0.002004     -0.000000     -0.001446
     -2.10703      4.59711      3.06196         0.000140      0.000000     -0.000708
     -2.10512     -0.00000      7.17235        -0.001331     -0.000000      0.002596
     -2.08674      4.59711      7.23711         0.000728      0.000000     -0.000562
     -8.26863     -0.00000      3.01525         0.000562      0.000000     -0.000296
     -5.20944     -2.72360      2.58222         0.001904      0.000738      0.000460
     -5.15246     -4.59711      5.33262         0.000223     -0.000000      0.000347
     -5.15464     -0.00000      4.85223        -0.000796     -0.000000      0.000926
    -10.09217     -0.00000     10.30412         0.000775      0.000000     -0.001372
     -0.26116     -0.00000     10.30756         0.000700      0.000000      0.000212
     -5.15216     -0.00000      1.04676         0.000092      0.000000     -0.000715
     -4.21224     -0.00000     10.28457        -0.002474     -0.000000      0.000610
     -2.57072      2.72472     10.30415        -0.000705     -0.000531     -0.001313
     -5.22117     -1.94566      7.71315        -0.001789     -0.000273     -0.001597
     -5.20944      2.72360      2.58222         0.001904     -0.000738      0.000460
     -7.67933     -6.54915     10.30673        -0.000069     -0.000712      0.001977
     -2.57072     -2.72472     10.30415        -0.000705      0.000531     -0.001313
     -5.22117      1.94566      7.71315        -0.001789      0.000273     -0.001597
     -8.28238     -4.59711      3.14632         0.001279      0.000000     -0.002057
     -7.67933     -2.64507     10.30673        -0.000069      0.000712      0.001977
     -7.25984      2.30469      5.16456        -0.000674      0.000305     -0.002971
    -10.29429     -2.30205      2.02633        -0.002952      0.000532     -0.000709
     -0.01019      2.28350      8.21579         0.002634     -0.001245      0.000447
     -3.08890     -2.29577      5.14232         0.001943      0.000627      0.005301
     -3.08890      2.29577      5.14232         0.001943     -0.000627      0.005301
     -0.01019     -2.28350      8.21579         0.002634      0.001245      0.000447
    -10.29429      2.30205      2.02633        -0.002952     -0.000532     -0.000709
     -7.25984     -2.30469      5.16456        -0.000674     -0.000305     -0.002971
 -----------------------------------------------------------------------------------
    total drift:                               -0.000721      0.000146      0.009702
```

At a target of 1.50 GPa the points were:

```
point 1
DAV:  14    -0.710927352022E+03    0.91467E-06   -0.20941E-06 18180   0.209E-02
   1 F= -.71092735E+03 E0= -.71092735E+03  d E =0.000000E+00
  in kB      15.73846    15.19927    15.86562     0.00000    -0.00000     0.03453
  largest force 35.8 meV/Å
point 2
DAV:  11    -0.710952047733E+03    0.15514E-05   -0.12599E-05 25200   0.332E-02
   1 F= -.71095205E+03 E0= -.71095205E+03  d E =0.000000E+00
  in kB      14.24806    14.24136    14.40109    -0.00000    -0.00000     0.05116
  largest force 20.8 meV/Å
point 3
DAV:  10    -0.710949818227E+03   -0.10142E-05   -0.18709E-06 18045   0.219E-02
   1 F= -.71094982E+03 E0= -.71094982E+03  d E =0.000000E+00
  in kB      14.21692    14.53435    14.48545     0.00000    -0.00000     0.04732
  largest force 7.2 meV/Å
point 4
DAV:  10    -0.710948013237E+03   -0.45881E-06   -0.16551E-06 17265   0.213E-02
   1 F= -.71094801E+03 E0= -.71094801E+03  d E =0.000000E+00
  in kB      14.39264    14.59806    14.62632     0.00000    -0.00000     0.05351
  largest force 7.4 meV/Å
```

The last point's cell, positions and forces are:

```
  volume of cell :      966.74
      direct lattice vectors                 reciprocal lattice vectors
    -0.000000000  9.153474845 -0.000000000    -0.048785093  0.109248129  0.048618914
   -10.248027423 -4.576737423  0.001008487    -0.097579734  0.000000000  0.000205159
     0.021667753 -4.576737423 10.305805374     0.000009549  0.000000000  0.097032668

 POSITION                                       TOTAL-FORCE (eV/Angst)
 -----------------------------------------------------------------------------------
     -6.93468     -0.00000      9.67825         0.000090     -0.000000      0.000463
     -4.90352     -4.57674      8.53244        -0.000848     -0.000000      0.001011
     -0.02498      2.31420      5.09525         0.001085      0.007302      0.000706
     -0.02498      6.83927      5.09525         0.001085     -0.007302      0.000706
     -8.26564     -4.57674      7.15516        -0.005101     -0.000000     -0.001418
     -8.25152     -0.00000      7.10921         0.001357     -0.000000      0.002637
     -2.01181      0.00000      3.03944         0.003263     -0.000000      0.001613
     -2.09058      4.57674      3.04442        -0.001942      0.000000     -0.002125
     -2.09285     -0.00000      7.12427        -0.000201      0.000000     -0.004220
     -2.07977      4.57674      7.19224        -0.002533     -0.000000      0.001917
     -8.22567      0.00000      2.99921         0.001166      0.000000     -0.001526
     -5.17602     -2.71386      2.55239        -0.005000      0.000285     -0.000102
     -5.12172     -4.57674      5.29030         0.001030      0.000000     -0.001393
     -5.12580      0.00000      4.81560        -0.000485      0.000000     -0.001931
    -10.03785     -0.00000     10.23906         0.000947     -0.000000      0.002458
     -0.26964     -0.00000     10.23865        -0.001805      0.000000     -0.000609
     -5.11903      0.00000      1.04614         0.000552      0.000000     -0.000267
     -4.16909     -0.00000     10.21735         0.003963     -0.000000      0.000243
     -2.56294      2.71410     10.22983         0.001875     -0.000587      0.003179
     -5.19241     -1.93118      7.66744         0.003590     -0.001387      0.000796
     -5.17602      2.71386      2.55239        -0.005000     -0.000285     -0.000102
     -7.63232     -6.50980     10.23618         0.001326      0.000476     -0.003649
     -2.56294     -2.71410     10.22983         0.001875      0.000587      0.003179
     -5.19241      1.93118      7.66744         0.003590      0.001387      0.000796
     -8.22346     -4.57674      3.10558        -0.001682     -0.000000      0.001870
     -7.63232     -2.64368     10.23618         0.001326     -0.000476     -0.003649
     -7.21473      2.29376      5.12411        -0.000264      0.000196      0.005078
    -10.23608     -2.29110      2.01434         0.004168     -0.000146      0.000007
     -0.00636      2.27451      8.16039        -0.004565      0.002364     -0.000297
     -3.07148     -2.28597      5.10886        -0.001099     -0.001121     -0.005080
     -3.07148      2.28597      5.10886        -0.001099      0.001121     -0.005080
     -0.00636     -2.27451      8.16039        -0.004565     -0.002364     -0.000297
    -10.23608      2.29110      2.01434         0.004168      0.000146      0.000007
     -7.21473     -2.29376      5.12411        -0.000264     -0.000196      0.005078
 -----------------------------------------------------------------------------------
    total drift:                                0.004283      0.000179     -0.002594
```

At a target of 3.00 GPa the points were:

```
point 1
DAV:  14    -0.710551383006E+03    0.16545E-05   -0.24743E-06 18450   0.226E-02
   1 F= -.71055138E+03 E0= -.71055138E+03  d E =0.000000E+00
  in kB      31.82404    31.15571    32.16807     0.00000    -0.00000     0.04809
  largest force 109.5 meV/Å
point 2
DAV:  13    -0.710636677205E+03   -0.21890E-06   -0.44104E-06 20100   0.265E-02
   1 F= -.71063668E+03 E0= -.71063668E+03  d E =0.000000E+00
  in kB      29.33275    28.81418    29.43456    -0.00000    -0.00000     0.04873
  largest force 62.9 meV/Å
point 3
DAV:  12    -0.710634314007E+03   -0.11064E-05   -0.15788E-06 18270   0.149E-02
   1 F= -.71063431E+03 E0= -.71063431E+03  d E =0.000000E+00
  in kB      28.87886    29.35751    29.05214    -0.00000    -0.00000     0.04409
  largest force 12.9 meV/Å
point 4
DAV:  10    -0.710621847672E+03   -0.10299E-05   -0.22175E-06 17370   0.215E-02
   1 F= -.71062185E+03 E0= -.71062185E+03  d E =0.000000E+00
  in kB      29.42711    29.62011    29.68213    -0.00000    -0.00000     0.04895
  largest force 6.6 meV/Å
```

The last point's cell, positions and forces are:

```
  volume of cell :      943.41
      direct lattice vectors                 reciprocal lattice vectors
     0.000000000  9.102428980 -0.000000000    -0.049176729  0.109860786  0.049101516
   -10.161553464 -4.551214490  0.005866249    -0.098410057  0.000000000  0.000160163
     0.016599898 -4.551214490 10.199610262     0.000056600  0.000000000  0.098042870

 POSITION                                       TOTAL-FORCE (eV/Angst)
 -----------------------------------------------------------------------------------
     -6.86329     -0.00000      9.70458         0.000124      0.000000      0.000152
     -4.94667     -4.55121      8.43944        -0.002051      0.000000      0.001815
     -0.02276      2.31341      5.04213         0.001144      0.000936     -0.000028
     -0.02276      6.78902      5.04213         0.001144     -0.000936     -0.000028
     -8.18629     -4.55121      7.08337         0.000956      0.000000      0.002304
     -8.15564      0.00000      7.07057        -0.002447      0.000000     -0.006150
     -1.99235     -0.00000      3.01147         0.001835      0.000000      0.000397
     -2.07356      4.55121      3.00805        -0.000275     -0.000000      0.001682
     -2.07179     -0.00000      7.03866        -0.001142     -0.000000     -0.002920
     -2.07820      4.55121      7.12461         0.001869      0.000000     -0.000054
     -8.15909     -0.00000      2.97024        -0.002535     -0.000000      0.001015
     -5.14506     -2.70355      2.50033        -0.000755      0.002455      0.001359
     -5.07991     -4.55121      5.22495         0.003315     -0.000000     -0.001967
     -5.08667      0.00000      4.76060        -0.000931      0.000000      0.000093
     -9.96479      0.00000     10.14297        -0.000456      0.000000      0.001864
     -0.28460     -0.00000     10.13307        -0.002232      0.000000     -0.000321
     -5.07621      0.00000      1.04098         0.000428     -0.000000     -0.001308
     -4.09768      0.00000     10.11679         0.000830     -0.000000     -0.000297
     -2.55307      2.70269     10.12549         0.000370     -0.001155     -0.000283
     -5.14469     -1.91279      7.60256         0.000104     -0.001401      0.001142
     -5.14506      2.70355      2.50033        -0.000755     -0.002455      0.001359
     -7.57206     -6.45635     10.11651         0.000705     -0.000993      0.001993
     -2.55307     -2.70269     10.12549         0.000370      0.001155     -0.000283
     -5.14469      1.91279      7.60256         0.000104      0.001401      0.001142
     -8.14804     -4.55121      3.05711         0.000851      0.000000     -0.002250
     -7.57206     -2.64608     10.11651         0.000705      0.000993      0.001993
     -7.15249      2.27763      5.07222        -0.000370      0.001623     -0.001726
    -10.15015     -2.27574      1.99647        -0.001098     -0.000410      0.000031
     -0.00965      2.26700      8.07579         0.001127      0.000243      0.000376
     -3.05001     -2.27511      5.04806        -0.000297      0.000084      0.000108
     -3.05001      2.27511      5.04806        -0.000297     -0.000084      0.000108
     -0.00965     -2.26700      8.07579         0.001127     -0.000243      0.000376
    -10.15015      2.27574      1.99647        -0.001098      0.000410      0.000031
     -7.15249     -2.27763      5.07222        -0.000370     -0.001623     -0.001726
 -----------------------------------------------------------------------------------
    total drift:                                0.005197      0.000115     -0.003098
```

Together, the points are:

| pressure (GPa) | volume (Å³/atom) | energy (meV/atom) | a, b, c (Å) | space group | Sn–Y (Å) | Y–Y (Å) | Y–Zn (Å) |
| --- | --- | --- | --- | --- | --- | --- | --- |
| 0.000 | 29.189 | 0.00 | 20.6875, 9.2160, 14.6557 | Cm | 3.2312 | 3.5907 | 3.1040 |
| 0.496 | 28.930 | 0.40 | 20.6221, 9.1942, 14.6095 | Cm | 3.2226 | 3.5794 | 3.0985 |
| 1.504 | 28.433 | 3.46 | 20.4961, 9.1535, 14.5193 | Cm | 3.2059 | 3.5573 | 3.0883 |
| 3.009 | 27.747 | 13.05 | 20.3231, 9.1024, 14.3900 | Cm | 3.1831 | 3.5267 | 3.0806 |

By 3.01 GPa the crystal's lengths have changed by -1.67% on average, and its mean bond lengths by -1.49% for Sn–Y, -1.78% for Y–Y and -0.75% for Y–Zn. The columns of bonds follow the same pairs of atoms at every pressure, those that at rest are within 1.2 times an atom's nearest distance and under 1 Å longer than the sum of the covalent radii.

The Birch–Murnaghan equation of third order is P = (3K/2)(x⁷ − x⁵)[1 + (3/4)(K′ − 4)(x² − 1)], with x = (V₀/V)^(1/3). With V₀ held at 29.189 Å³/atom, a fit to 4 points gives K = 55.1 ± 0.1 GPa and K′ = 3.01 ± 0.08, where the error bars are the standard errors of the fit. It returns the pressures 0.000 0.497 1.503 3.009 GPa, and misses none by more than 0.001. A single crystal under pressure has the same stress everywhere, so K should equal Reuss's bound from the elastic tensor, which is 54.1 GPa.

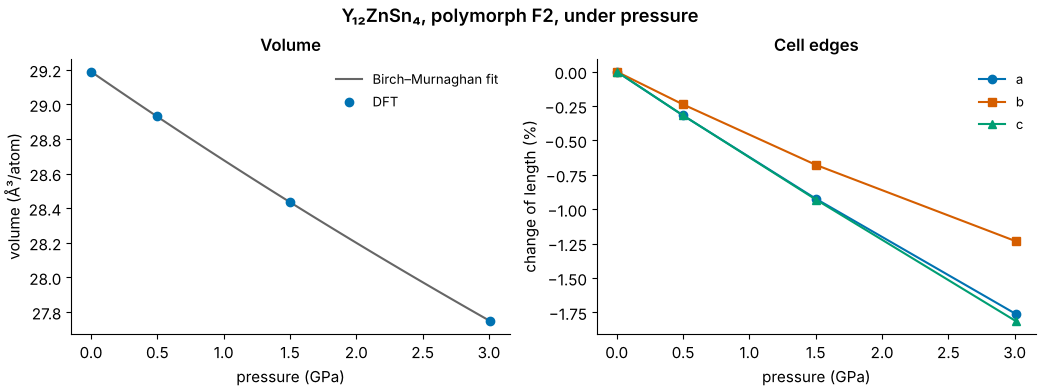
The volume of polymorph F2 against pressure (left), and the change in its cell's edges (right). That is the conventional Cm cell of these runs, whose a, b and c at rest are 20.69, 9.22 and 14.66 Å. At 3.01 GPa the volume is 4.9% smaller than at rest.

### As a strained film

The (0 0 1) planes are the lattice's most widely spaced, with the normal (0.00, 0.00, 1.00), and are the one orientation tried for a film. That plane is stretched or squeezed equally in all directions, as a substrate would hold it, with a positive misfit for a stretch, while the atoms, the thickness and the tilt of the cell's third axis relax. The cell is bulk crystal, with no surface or interface.

At a misfit of -2.0% the points were:

```
point 1
DAV:  12    -0.710766455498E+03    0.16733E-05   -0.79476E-06 21150   0.236E-02
   1 F= -.71076646E+03 E0= -.71076646E+03  d E =0.000000E+00
  in kB      18.36293    16.09050    -4.52310    -0.00000     0.00000    -0.04025
  largest force 120.7 meV/Å
point 2
DAV:  13    -0.710803508078E+03   -0.12110E-05   -0.12868E-05 24300   0.278E-02
   1 F= -.71080351E+03 E0= -.71080351E+03  d E =0.000000E+00
  in kB      22.09653    19.72434     0.30312    -0.00000     0.00000     0.15218
  largest force 100.1 meV/Å
point 3
DAV:  11    -0.710808539101E+03   -0.84421E-06   -0.77850E-06 21150   0.257E-02
   1 F= -.71080854E+03 E0= -.71080854E+03  d E =0.000000E+00
  in kB      21.97250    19.96109    -0.36659     0.00000     0.00000     0.00742
  largest force 27.4 meV/Å
point 4
DAV:   8    -0.710809221954E+03   -0.13683E-05   -0.11152E-05 25125   0.222E-02
   1 F= -.71080922E+03 E0= -.71080922E+03  d E =0.000000E+00
  in kB      21.90863    19.98686    -0.58535    -0.00000     0.00000    -0.02187
  largest force 7.4 meV/Å
```

The last point's cell, positions and forces are:

```
  volume of cell :      970.20
      direct lattice vectors                 reciprocal lattice vectors
    -0.000000000  9.031709000  0.000000000    -0.049445731  0.110721016  0.047407430
   -10.136756235 -4.515854500 -0.025720010    -0.098652031 -0.000000000  0.000450503
     0.048393734 -4.515854500 10.597344314    -0.000239431 -0.000000000  0.094364357

 POSITION                                       TOTAL-FORCE (eV/Angst)
 -----------------------------------------------------------------------------------
     -6.89334     -0.00000      9.65155         0.003752      0.000000     -0.001864
     -4.89089     -4.51585      8.85098        -0.001395      0.000000     -0.000110
     -0.01165      2.23648      5.24008        -0.001796      0.001866     -0.000754
     -0.01165     -2.23648      5.24008        -0.001796     -0.001866     -0.000754
     -8.12676     -4.51585      7.36507         0.003407      0.000000      0.003580
     -8.21858     -0.00000      7.19213        -0.002267     -0.000000     -0.001612
     -2.00182     -0.00000      3.09695        -0.003879     -0.000000      0.004319
     -2.02955      4.51585      3.15185        -0.002905      0.000000     -0.006835
     -2.06894      0.00000      7.35430         0.000814      0.000000      0.000820
     -2.04997      4.51585      7.41363         0.006041      0.000000     -0.000287
     -8.11307     -0.00000      3.05873        -0.003582      0.000000     -0.000645
     -5.06657     -2.66629      2.68513        -0.000456      0.000450     -0.000135
     -5.05575     -4.51585      5.44122        -0.004095      0.000000      0.000356
     -5.05582     -0.00000      4.94773        -0.001981     -0.000000      0.001701
     -9.88788      0.00000     10.49388        -0.003551      0.000000     -0.001599
     -0.22107     -0.00000     10.52880         0.004119     -0.000000     -0.000753
     -5.04662     -0.00000      1.10618        -0.002787     -0.000000      0.002040
     -4.21891     -0.00000     10.50723         0.005321      0.000000     -0.005073
     -2.52559      2.67151     10.50432        -0.000521      0.002116     -0.000647
     -5.11743     -1.91188      7.82667         0.005426      0.004821     -0.000256
     -5.06657      2.66629      2.68513        -0.000456     -0.000450     -0.000135
     -7.45272     -6.44333     10.53577        -0.001339      0.000509      0.001153
     -2.52559     -2.67151     10.50432        -0.000521     -0.002116     -0.000647
     -5.11743      1.91188      7.82667         0.005426     -0.004821     -0.000256
     -8.11351     -4.51585      3.17219        -0.000071     -0.000000     -0.000983
     -7.45272     -2.58837     10.53577        -0.001339     -0.000509      0.001153
     -7.12982      2.26878      5.24208        -0.000822      0.000389      0.005515
    -10.11116     -2.26484      2.04271         0.003612     -0.000276      0.000444
      0.01844      2.23517      8.39069        -0.003476     -0.002784     -0.002437
     -3.01038     -2.25437      5.26825         0.000902     -0.003195      0.000589
     -3.01038      2.25437      5.26825         0.000902      0.003195      0.000589
      0.01844     -2.23517      8.39069        -0.003476      0.002784     -0.002437
    -10.11116      2.26484      2.04271         0.003612      0.000276      0.000444
     -7.12982     -2.26878      5.24208        -0.000822     -0.000389      0.005515
 -----------------------------------------------------------------------------------
    total drift:                               -0.003712      0.000935      0.001245
```

At a misfit of +2.0% the points were:

```
point 1
DAV:  12    -0.710831638557E+03   -0.24735E-06   -0.11550E-05 22320   0.253E-02
   1 F= -.71083164E+03 E0= -.71083164E+03  d E =0.000000E+00
  in kB     -17.44060   -17.43496     1.25063    -0.00000    -0.00000     0.19501
  largest force 140.7 meV/Å
point 2
DAV:  12    -0.710841528038E+03    0.21978E-06   -0.23599E-06 18405   0.219E-02
   1 F= -.71084153E+03 E0= -.71084153E+03  d E =0.000000E+00
  in kB     -18.50209   -18.49998    -0.66707    -0.00000    -0.00000    -0.03440
  largest force 30.2 meV/Å
point 3
DAV:  11    -0.710843498042E+03   -0.79146E-06   -0.17314E-06 17730   0.180E-02
   1 F= -.71084350E+03 E0= -.71084350E+03  d E =0.000000E+00
  in kB     -17.69972   -18.26855    -0.39638    -0.00000    -0.00000     0.04114
  largest force 19.1 meV/Å
point 4
DAV:  10    -0.710843985554E+03   -0.62868E-06   -0.15089E-06 16935   0.175E-02
   1 F= -.71084399E+03 E0= -.71084399E+03  d E =0.000000E+00
  in kB     -17.39756   -18.13386    -0.33539    -0.00000    -0.00000     0.05308
  largest force 9.4 meV/Å
```

The last point's cell, positions and forces are:

```
  volume of cell :     1013.78
      direct lattice vectors                 reciprocal lattice vectors
     0.000000000  9.400350200  0.000000000    -0.047299701  0.106379016  0.048935938
   -10.550641318 -4.700175100  0.019573022    -0.094780894  0.000000000  0.000039794
     0.004291550 -4.700175100 10.221587879     0.000181493 -0.000000000  0.097832082

 POSITION                                       TOTAL-FORCE (eV/Angst)
 -----------------------------------------------------------------------------------
     -7.13005     -0.00000      9.85388        -0.000125      0.000000      0.006513
     -4.73140     -4.70018      8.37454        -0.004646     -0.000000      0.001081
     -0.03759      2.41106      5.04515         0.001956     -0.001185     -0.000046
     -0.03759      6.98929      5.04515         0.001956      0.001185     -0.000046
     -8.61638     -4.70018      7.06294         0.001344      0.000000     -0.000133
     -8.45912     -0.00000      7.11850        -0.004030     -0.000000     -0.008522
     -2.04709      0.00000      3.03791        -0.001628     -0.000000      0.000833
     -2.18453      4.70018      3.01794        -0.002729     -0.000000     -0.002899
     -2.15931      0.00000      7.04665        -0.002255     -0.000000     -0.001607
     -2.08981      4.70018      7.06792         0.002191      0.000000     -0.001587
     -8.47191      0.00000      2.99500         0.001878      0.000000      0.000118
     -5.37944     -2.78802      2.50197        -0.000295     -0.000617     -0.002577
     -5.27274     -4.70018      5.26452         0.001237      0.000000     -0.000102
     -5.27274      0.00000      4.80251         0.001183     -0.000000     -0.003244
    -10.38251     -0.00000     10.18006        -0.001324     -0.000000     -0.000075
     -0.30380      0.00000     10.16265        -0.002454     -0.000000      0.002853
     -5.31736      0.00000      0.94459         0.000719      0.000000     -0.000109
     -4.27180      0.00000     10.14218        -0.003744     -0.000000     -0.001130
     -2.63802      2.78239     10.15487         0.001166     -0.000120      0.002135
     -5.36012     -2.01179      7.65170        -0.003848     -0.002629      0.000355
     -5.37944      2.78802      2.50197        -0.000295      0.000617     -0.002577
     -7.98368     -6.70673     10.15738         0.003844     -0.002831      0.002006
     -2.63802     -2.78239     10.15487         0.001166      0.000120      0.002135
     -5.36012      2.01179      7.65170        -0.003848      0.002629      0.000355
     -8.48659     -4.70018      3.10563        -0.000510     -0.000000      0.001354
     -7.98368     -2.69362     10.15738         0.003844      0.002831      0.002006
     -7.43146      2.35592      5.11778         0.000415     -0.001924     -0.000320
     -0.00047      2.34679      1.99311         0.001143      0.000599      0.000679
     -0.04126      2.34118      8.09939         0.001732     -0.001492      0.000638
     -3.18218     -2.34112      5.05173         0.001335     -0.001096      0.000457
     -3.18218      2.34112      5.05173         0.001335      0.001096      0.000457
     -0.04126     -2.34118      8.09939         0.001732      0.001492      0.000638
     -0.00047      7.05356      1.99311         0.001143     -0.000599      0.000679
     -7.43146     -2.35592      5.11778         0.000415      0.001924     -0.000320
 -----------------------------------------------------------------------------------
    total drift:                                0.013468      0.000102      0.023374
```

The stress that the unstrained cell keeps does work on any strain, which would favour one sign. So the strain energy is the energy less V₀ σ₀:ε, where ε is the whole strain of the relaxed cell. Together, the points are:

| misfit (%) | energy (meV/atom) | strain energy (meV/atom) | from the elastic tensor (meV/atom) | mean tension in the plane (GPa) | strain along the normal (%) | space group |
| --- | --- | --- | --- | --- | --- | --- |
| -2.0 | 7.54 | 7.60 | 6.94 | -2.149 | 1.79 | Cm |
| 0.0 | 0.00 | 0.00 | 0.00 | 0.000 | 0.00 | Cm |
| 2.0 | 6.52 | 6.46 | 6.94 | 1.725 | -1.82 | Cm |

The elastic tensor gives this plane a biaxial modulus M of 95.2 GPa, an energy of M e² per volume, and a strain along the normal of -0.95 e. The strain energies depart from that as the response stops being linear.

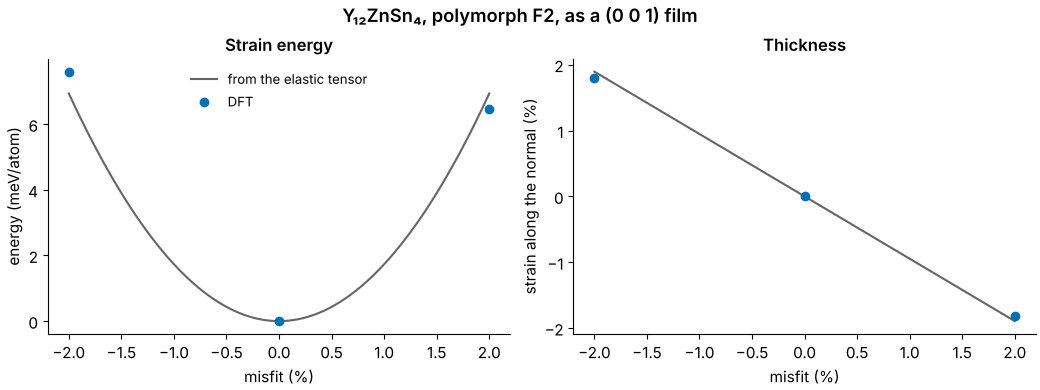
The strain energy of polymorph F2 when its (0 0 1) plane is stretched or squeezed equally in all directions (left), and its strain along the normal (right). The grey lines are what the elastic tensor predicts.

### How far to trust it

The error bars are those of the fits, and leave out the functional's error and the effect of temperature. These runs follow this polymorph alone, in its own cell and symmetry, so they would miss most transitions.
